# Local structure and the atoms' vibrations: KV12Ag2Au9O36, polymorph S420

The nominal charges in KV12Ag2Au9O36 are K +1, V +5, Ag +1, Au +1 and O -2.

The phonons here are calculated in the learned interatomic potential that was used for the structure search.

Total scattering and X-ray absorption fine structure see distances between atoms, blurred by vibration. Neighbours tend to move together, so the blur is less than their separate motions would give. For two atoms joined by the unit vector d, the mean square relative displacement is σ² = d·U₁·d + d·U₂·d − 2⟨(d·u₁)(d·u₂)⟩, where U is an atom's own mean square displacement and the last term is summed over all the phonons with their phases.

## Polymorph S420

The phonons are the learned potential's, from a supercell of 2760 atoms and a mesh of 8×8×4 wave vectors. Distances are those of its static structure, with no thermal expansion.

### Near contacts

Each row is a set of contacts that symmetry makes equal, in the first shell of its two elements. Two elements are listed if their shortest distance is within 1.25 times the larger of their nearest-neighbour distances. A shell ends at the widest gap in their distances that begins within 1.35 times the shortest. σ² is in Å². The last column is the share of the two atoms' separate motion at 300 K that their moving together removes.

| Pair | Length (Å) | In the primitive cell | σ² at 20 K | σ² at 100 K | σ² at 200 K | σ² at 300 K | σ² at 450 K | σ² at 600 K | Correlation |
| --- | --- | --- | --- | --- | --- | --- | --- | --- | --- |
| K–O | 2.608 | 1 | 0.0054 | 0.0063 | 0.0089 | 0.0121 | 0.0172 | 0.0225 | 70% |
| K–O | 2.634 | 1 | 0.0056 | 0.0067 | 0.0097 | 0.0133 | 0.0191 | 0.0251 | 65% |
| K–O | 2.760 | 1 | 0.0069 | 0.0087 | 0.0132 | 0.0184 | 0.0267 | 0.0351 | 54% |
| K–O | 2.802 | 1 | 0.0073 | 0.0095 | 0.0148 | 0.0209 | 0.0303 | 0.0400 | 48% |
| K–O | 2.953 | 1 | 0.0090 | 0.0140 | 0.0238 | 0.0344 | 0.0506 | 0.0670 | 30% |
| K–O | 3.012 | 1 | 0.0123 | 0.0223 | 0.0400 | 0.0586 | 0.0869 | 0.1154 | 11% |
| K–O | 3.035 | 1 | 0.0101 | 0.0173 | 0.0304 | 0.0442 | 0.0653 | 0.0867 | 21% |
| K–O | 3.055 | 1 | 0.0138 | 0.0275 | 0.0502 | 0.0739 | 0.1098 | 0.1460 | 3% |
| V–O | 1.605 | 1 | 0.0014 | 0.0014 | 0.0014 | 0.0014 | 0.0015 | 0.0017 | 96% |
| V–O | 1.610 | 1 | 0.0014 | 0.0014 | 0.0014 | 0.0015 | 0.0016 | 0.0018 | 96% |
| V–O | 1.629 | 1 | 0.0015 | 0.0015 | 0.0015 | 0.0015 | 0.0017 | 0.0019 | 96% |
| V–O | 1.634 | 1 | 0.0015 | 0.0015 | 0.0015 | 0.0015 | 0.0017 | 0.0019 | 95% |
| V–O | 1.641 | 1 | 0.0014 | 0.0014 | 0.0014 | 0.0015 | 0.0016 | 0.0018 | 94% |
| V–O | 1.641 | 1 | 0.0015 | 0.0015 | 0.0016 | 0.0016 | 0.0018 | 0.0020 | 95% |
| V–O | 1.643 | 1 | 0.0014 | 0.0014 | 0.0014 | 0.0015 | 0.0016 | 0.0018 | 94% |
| V–O | 1.643 | 1 | 0.0014 | 0.0014 | 0.0015 | 0.0015 | 0.0016 | 0.0018 | 95% |
| V–O | 1.644 | 1 | 0.0014 | 0.0014 | 0.0014 | 0.0015 | 0.0016 | 0.0018 | 94% |
| V–O | 1.646 | 1 | 0.0015 | 0.0016 | 0.0016 | 0.0016 | 0.0018 | 0.0020 | 96% |
| V–O | 1.648 | 1 | 0.0014 | 0.0014 | 0.0015 | 0.0015 | 0.0017 | 0.0019 | 94% |
| V–O | 1.656 | 1 | 0.0014 | 0.0014 | 0.0015 | 0.0015 | 0.0017 | 0.0019 | 94% |
| V–O | 1.657 | 1 | 0.0015 | 0.0015 | 0.0016 | 0.0016 | 0.0018 | 0.0021 | 95% |
| V–O | 1.658 | 1 | 0.0014 | 0.0015 | 0.0015 | 0.0015 | 0.0017 | 0.0019 | 94% |
| V–O | 1.675 | 1 | 0.0016 | 0.0016 | 0.0017 | 0.0018 | 0.0020 | 0.0023 | 96% |
| V–O | 1.689 | 1 | 0.0017 | 0.0017 | 0.0017 | 0.0018 | 0.0020 | 0.0023 | 95% |
| V–O | 1.690 | 1 | 0.0017 | 0.0017 | 0.0017 | 0.0018 | 0.0020 | 0.0023 | 95% |
| V–O | 1.690 | 1 | 0.0017 | 0.0017 | 0.0017 | 0.0018 | 0.0020 | 0.0023 | 95% |
| V–O | 1.691 | 1 | 0.0017 | 0.0017 | 0.0017 | 0.0018 | 0.0020 | 0.0023 | 96% |
| V–O | 1.694 | 1 | 0.0017 | 0.0017 | 0.0017 | 0.0018 | 0.0020 | 0.0023 | 95% |
| V–O | 1.696 | 1 | 0.0017 | 0.0017 | 0.0017 | 0.0018 | 0.0020 | 0.0023 | 95% |
| V–O | 1.698 | 1 | 0.0017 | 0.0017 | 0.0017 | 0.0018 | 0.0020 | 0.0024 | 96% |
| V–O | 1.706 | 1 | 0.0017 | 0.0017 | 0.0017 | 0.0018 | 0.0021 | 0.0024 | 95% |
| V–O | 1.713 | 1 | 0.0017 | 0.0017 | 0.0018 | 0.0019 | 0.0021 | 0.0024 | 96% |
| V–O | 1.746 | 1 | 0.0019 | 0.0019 | 0.0019 | 0.0021 | 0.0024 | 0.0028 | 93% |
| V–O | 1.752 | 1 | 0.0019 | 0.0019 | 0.0020 | 0.0021 | 0.0025 | 0.0029 | 93% |
| V–O | 1.753 | 1 | 0.0019 | 0.0019 | 0.0020 | 0.0021 | 0.0024 | 0.0029 | 93% |
| V–O | 1.760 | 1 | 0.0019 | 0.0019 | 0.0020 | 0.0021 | 0.0025 | 0.0030 | 93% |
| V–O | 1.767 | 1 | 0.0019 | 0.0020 | 0.0020 | 0.0022 | 0.0026 | 0.0030 | 92% |
| V–O | 1.768 | 1 | 0.0020 | 0.0020 | 0.0020 | 0.0022 | 0.0026 | 0.0031 | 93% |
| V–O | 1.771 | 1 | 0.0020 | 0.0020 | 0.0021 | 0.0022 | 0.0026 | 0.0031 | 93% |
| V–O | 1.779 | 1 | 0.0020 | 0.0020 | 0.0022 | 0.0024 | 0.0029 | 0.0034 | 91% |
| V–O | 1.782 | 1 | 0.0020 | 0.0020 | 0.0021 | 0.0023 | 0.0027 | 0.0033 | 94% |
| V–O | 1.784 | 1 | 0.0020 | 0.0020 | 0.0021 | 0.0023 | 0.0028 | 0.0033 | 92% |
| V–O | 1.784 | 1 | 0.0020 | 0.0020 | 0.0021 | 0.0023 | 0.0028 | 0.0033 | 93% |
| V–O | 1.788 | 1 | 0.0020 | 0.0021 | 0.0022 | 0.0024 | 0.0028 | 0.0034 | 92% |
| V–O | 1.788 | 1 | 0.0020 | 0.0021 | 0.0021 | 0.0023 | 0.0028 | 0.0033 | 91% |
| V–O | 1.793 | 1 | 0.0020 | 0.0021 | 0.0022 | 0.0024 | 0.0028 | 0.0034 | 92% |
| V–O | 1.795 | 1 | 0.0021 | 0.0021 | 0.0022 | 0.0024 | 0.0028 | 0.0034 | 92% |
| V–O | 1.795 | 1 | 0.0021 | 0.0021 | 0.0022 | 0.0024 | 0.0028 | 0.0034 | 91% |
| V–O | 1.797 | 1 | 0.0020 | 0.0020 | 0.0021 | 0.0023 | 0.0028 | 0.0033 | 92% |
| V–O | 1.802 | 1 | 0.0021 | 0.0021 | 0.0022 | 0.0024 | 0.0028 | 0.0034 | 93% |
| V–O | 1.806 | 1 | 0.0021 | 0.0021 | 0.0022 | 0.0024 | 0.0029 | 0.0035 | 92% |
| V–O | 1.807 | 1 | 0.0021 | 0.0022 | 0.0023 | 0.0025 | 0.0031 | 0.0037 | 91% |
| V–O | 1.813 | 1 | 0.0021 | 0.0021 | 0.0022 | 0.0025 | 0.0030 | 0.0036 | 91% |
| V–O | 1.818 | 1 | 0.0021 | 0.0022 | 0.0023 | 0.0025 | 0.0030 | 0.0037 | 91% |
| V–O | 1.818 | 1 | 0.0021 | 0.0022 | 0.0023 | 0.0026 | 0.0031 | 0.0038 | 91% |
| V–O | 1.829 | 1 | 0.0022 | 0.0022 | 0.0024 | 0.0026 | 0.0032 | 0.0039 | 92% |
| Ag–O | 2.306 | 1 | 0.0038 | 0.0054 | 0.0085 | 0.0119 | 0.0173 | 0.0227 | 70% |
| Ag–O | 2.321 | 1 | 0.0043 | 0.0057 | 0.0085 | 0.0117 | 0.0169 | 0.0222 | 73% |
| Ag–O | 2.348 | 1 | 0.0041 | 0.0061 | 0.0098 | 0.0138 | 0.0201 | 0.0265 | 67% |
| Ag–O | 2.356 | 1 | 0.0045 | 0.0060 | 0.0091 | 0.0127 | 0.0183 | 0.0240 | 71% |
| Ag–O | 2.398 | 1 | 0.0049 | 0.0067 | 0.0105 | 0.0148 | 0.0216 | 0.0284 | 67% |
| Ag–O | 2.421 | 1 | 0.0053 | 0.0077 | 0.0126 | 0.0179 | 0.0262 | 0.0345 | 68% |
| Ag–O | 2.670 | 1 | 0.0107 | 0.0275 | 0.0517 | 0.0764 | 0.1138 | 0.1514 | 0% |
| Ag–O | 2.715 | 1 | 0.0091 | 0.0219 | 0.0406 | 0.0598 | 0.0889 | 0.1182 | 6% |
| Ag–O | 2.753 | 1 | 0.0121 | 0.0341 | 0.0647 | 0.0960 | 0.1433 | 0.1906 | −5% |
| Ag–O | 2.839 | 1 | 0.0108 | 0.0288 | 0.0543 | 0.0804 | 0.1198 | 0.1594 | −5% |
| Au–O | 1.954 | 1 | 0.0017 | 0.0018 | 0.0020 | 0.0023 | 0.0029 | 0.0036 | 92% |
| Au–O | 1.956 | 1 | 0.0017 | 0.0017 | 0.0020 | 0.0023 | 0.0030 | 0.0036 | 91% |
| Au–O | 1.964 | 1 | 0.0017 | 0.0018 | 0.0020 | 0.0024 | 0.0030 | 0.0037 | 92% |
| Au–O | 1.969 | 1 | 0.0017 | 0.0018 | 0.0021 | 0.0024 | 0.0031 | 0.0038 | 91% |
| Au–O | 1.975 | 1 | 0.0018 | 0.0018 | 0.0021 | 0.0025 | 0.0032 | 0.0040 | 91% |
| Au–O | 1.977 | 1 | 0.0018 | 0.0018 | 0.0021 | 0.0025 | 0.0032 | 0.0040 | 90% |
| Au–O | 1.980 | 1 | 0.0018 | 0.0018 | 0.0022 | 0.0026 | 0.0033 | 0.0041 | 90% |
| Au–O | 1.981 | 1 | 0.0018 | 0.0019 | 0.0022 | 0.0026 | 0.0033 | 0.0041 | 91% |
| Au–O | 2.001 | 1 | 0.0021 | 0.0022 | 0.0024 | 0.0028 | 0.0036 | 0.0045 | 95% |
| Au–O | 2.001 | 1 | 0.0022 | 0.0022 | 0.0024 | 0.0028 | 0.0035 | 0.0044 | 93% |
| Au–O | 2.003 | 1 | 0.0022 | 0.0022 | 0.0024 | 0.0027 | 0.0034 | 0.0042 | 94% |
| Au–O | 2.004 | 1 | 0.0022 | 0.0022 | 0.0024 | 0.0028 | 0.0036 | 0.0044 | 94% |
| Au–O | 2.004 | 1 | 0.0022 | 0.0022 | 0.0024 | 0.0027 | 0.0035 | 0.0043 | 94% |
| Au–O | 2.006 | 1 | 0.0022 | 0.0022 | 0.0024 | 0.0028 | 0.0036 | 0.0044 | 93% |
| Au–O | 2.007 | 1 | 0.0022 | 0.0022 | 0.0024 | 0.0028 | 0.0035 | 0.0044 | 93% |
| Au–O | 2.008 | 1 | 0.0022 | 0.0022 | 0.0024 | 0.0028 | 0.0035 | 0.0044 | 94% |
| Au–O | 2.014 | 1 | 0.0022 | 0.0023 | 0.0025 | 0.0029 | 0.0036 | 0.0045 | 94% |
| Au–O | 2.016 | 1 | 0.0023 | 0.0023 | 0.0025 | 0.0029 | 0.0037 | 0.0046 | 95% |
| Ag–Au | 2.804 | 1 | 0.0027 | 0.0050 | 0.0092 | 0.0136 | 0.0203 | 0.0270 | 78% |
| Ag–Au | 3.008 | 1 | 0.0058 | 0.0182 | 0.0355 | 0.0530 | 0.0794 | 0.1058 | 58% |
| Ag–Au | 3.303 | 1 | 0.0111 | 0.0435 | 0.0861 | 0.1289 | 0.1933 | 0.2576 | 5% |
| Ag–Au | 3.685 | 1 | 0.0054 | 0.0169 | 0.0330 | 0.0493 | 0.0737 | 0.0982 | 10% |

Where a shell is narrow, a measurement sees its thermal σ² and the static variance of its lengths added together. By kind, and split at any gap of over 0.2 Å, these are:

| Pair | Contacts in the primitive cell | Mean length (Å) | Static variance (Å²) | Thermal σ² at 20 K (Å²) | At 300 K | Range of lengths (Å) | Range of σ² at 300 K |
| --- | --- | --- | --- | --- | --- | --- | --- |
| K–O | 8 | 2.857 | 0.0285 | 0.0088 | 0.0345 | 2.608 to 3.055 | 0.0121 to 0.0739 |
| V–O | 48 | 1.725 | 0.0046 | 0.0018 | 0.0020 | 1.605 to 1.829 | 0.0014 to 0.0026 |
| Ag–O from 2.31 Å | 6 | 2.358 | 0.0016 | 0.0045 | 0.0138 | 2.306 to 2.421 | 0.0117 to 0.0179 |
| Ag–O from 2.67 Å | 4 | 2.744 | 0.0039 | 0.0107 | 0.0781 | 2.670 to 2.839 | 0.0598 to 0.0960 |
| Au–O | 18 | 1.990 | 0.0004 | 0.0020 | 0.0026 | 1.954 to 2.016 | 0.0023 to 0.0029 |
| Ag–Au from 2.80 Å | 1 | 2.804 | 0.0000 | 0.0027 | 0.0136 | 2.804 to 2.804 | 0.0136 to 0.0136 |
| Ag–Au from 3.01 Å | 1 | 3.008 | 0.0000 | 0.0058 | 0.0530 | 3.008 to 3.008 | 0.0530 to 0.0530 |
| Ag–Au from 3.30 Å | 1 | 3.303 | 0.0000 | 0.0111 | 0.1289 | 3.303 to 3.303 | 0.1289 to 0.1289 |
| Ag–Au from 3.69 Å | 1 | 3.685 | 0.0000 | 0.0054 | 0.0493 | 3.685 to 3.685 | 0.0493 to 0.0493 |

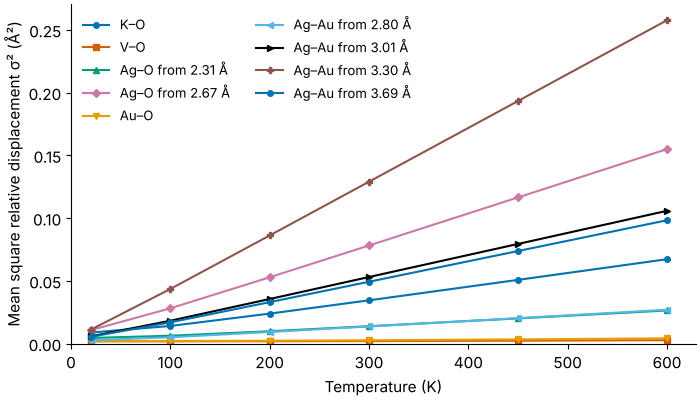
The mean σ² of each kind of near contact in S420. A stiff bond has a small value that rises slowly.

### Pair distribution

Every pair within 13.5 Å adds a Gaussian of variance σ² at its distance. With ρᵢⱼ(r) the pairs of two elements per Å and per atom, each counted from both of its atoms, ρ the atoms per Å³ and w an element's weight, G(r) = Σ wᵢ·wⱼ·ρᵢⱼ(r)/(⟨w⟩²·r) − 4πr·ρ. Here ρ = 1/15.476. For X-rays w is taken as the atomic number, and for neutrons it is the natural element's scattering length in pymatgen's table. That length is negative for V, whose pairs with the other elements give negative peaks. At 300 K, in 1/Å²:

| r (Å) | X-rays | neutrons |
| --- | --- | --- |
| 1.20 | −0.97 | −0.97 |
| 1.30 | −1.06 | −1.06 |
| 1.40 | −1.14 | −1.14 |
| 1.50 | −1.21 | −1.22 |
| 1.60 | −0.63 | −1.49 |
| 1.70 | −0.13 | −1.73 |
| 1.80 | −0.32 | −1.77 |
| 1.90 | −0.70 | −0.40 |
| 2.00 | 0.88 | 2.44 |
| 2.10 | −1.34 | −1.09 |
| 2.20 | −1.68 | −1.57 |
| 2.30 | −1.66 | −1.44 |
| 2.40 | −1.73 | −1.49 |
| 2.50 | −1.83 | −1.51 |
| 2.60 | −1.76 | −0.65 |
| 2.70 | −1.27 | 1.08 |
| 2.80 | 0.24 | 3.16 |
| 2.90 | 2.89 | 3.39 |
| 3.00 | 4.25 | 1.70 |
| 3.10 | 2.54 | 0.63 |
| 3.20 | 0.58 | 0.39 |
| 3.30 | 0.44 | 0.65 |
| 3.40 | 0.70 | 1.01 |
| 3.50 | 0.60 | 1.09 |
| 3.60 | 1.71 | 0.76 |
| 3.70 | 0.00 | 0.29 |
| 3.80 | −0.77 | −0.28 |
| 3.90 | −1.07 | −0.58 |
| 4.00 | −1.31 | −0.90 |
| 4.10 | −1.48 | −1.57 |
| 4.20 | −1.42 | −1.90 |
| 4.30 | −0.98 | −1.74 |
| 4.40 | −0.15 | −1.10 |
| 4.50 | 0.51 | −0.43 |
| 4.60 | 0.65 | −0.19 |
| 4.70 | 0.63 | −0.07 |
| 4.80 | 0.75 | 0.28 |
| 4.90 | 0.79 | 0.70 |
| 5.00 | 0.49 | 0.83 |
| 5.10 | −0.17 | 0.56 |
| 5.20 | −0.96 | 0.09 |
| 5.30 | −1.54 | −0.32 |
| 5.40 | −1.68 | −0.49 |
| 5.50 | −1.32 | −0.37 |
| 5.60 | −0.69 | −0.03 |
| 5.70 | −0.17 | 0.35 |
| 5.80 | 0.09 | 0.57 |
| 5.90 | 0.05 | 0.66 |
| 6.00 | −0.08 | 0.74 |
| 6.10 | −0.12 | 0.78 |
| 6.20 | 0.06 | 0.73 |
| 6.30 | 0.40 | 0.65 |
| 6.40 | 0.57 | 0.45 |
| 6.50 | 0.55 | 0.08 |
| 6.60 | 0.52 | −0.34 |
| 6.70 | 0.35 | −0.68 |
| 6.80 | −0.06 | −0.93 |
| 6.90 | −0.53 | −1.11 |
| 7.00 | −0.75 | −1.17 |
| 7.10 | −0.51 | −1.04 |
| 7.20 | 0.10 | −0.71 |
| 7.30 | 0.62 | −0.25 |
| 7.40 | 0.85 | 0.25 |
| 7.50 | 0.81 | 0.60 |
| 7.60 | 0.48 | 0.65 |
| 7.70 | −0.20 | 0.36 |
| 7.80 | −1.01 | −0.10 |
| 7.90 | −1.57 | −0.51 |
| 8.00 | −1.64 | −0.63 |

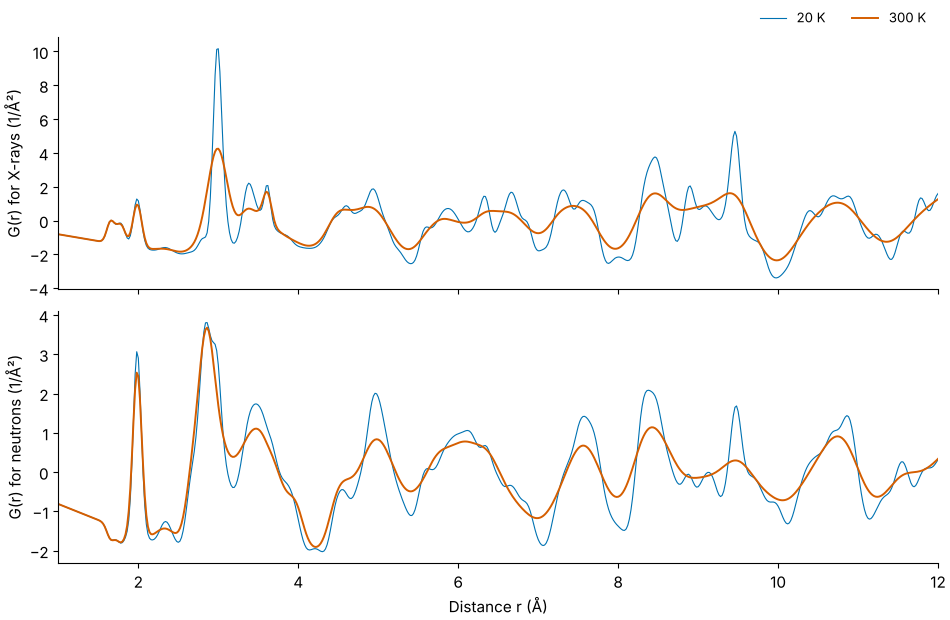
The reduced pair distribution function of S420 at 20 and 300 K, weighted for X-rays and for neutrons. The peaks' widths come from harmonic vibration alone, with no instrument's blur.

### Kinetic energies and isotopes

An atom's kinetic energy K is half of its share of every mode's energy, and its mean force constant is its mass times its mean square angular frequency. K exceeds the classical 3kT/2 by an amount that, when hot, goes as the force constant over the mass, so among one element's sites the stiffest draws the heavy isotopes most. Modes too soft to count elsewhere are given their classical energy here. For a nominal isotope one unit heavier than the element's mean mass m, whether or not it has one, ln β = (K/kT − 3/2)/(m + 1), to first order in the mass. For the first site below at 300 K that is (57.296/25.852 − 1.5)/(16.00 + 1) = 42.14×10⁻³. Between two phases at equilibrium the difference of their 1000 ln β is the vibrational part of the fractionation, per thousand. In the heaviest elements the nucleus's size matters more.

| Element | Atoms | Nearest neighbour (Å) | K at 20 K (meV) | K at 300 K | K at 600 K | Force constant (N/m) | 1000 ln β at 300 K | At 600 K |
| --- | --- | --- | --- | --- | --- | --- | --- | --- |
| O | 1 | 1.648 | 41.054 | 57.296 | 88.536 | 301 | 42.14 | 12.49 |
| O | 1 | 1.691 | 42.226 | 56.215 | 87.385 | 262 | 39.68 | 11.18 |
| O | 1 | 1.610 | 38.676 | 55.709 | 87.534 | 272 | 38.53 | 11.35 |
| O | 1 | 1.768 | 38.872 | 54.173 | 86.178 | 229 | 35.03 | 9.81 |
| O | 1 | 1.634 | 36.571 | 54.525 | 86.784 | 251 | 35.83 | 10.50 |
| O | 1 | 1.746 | 38.909 | 54.550 | 86.480 | 238 | 35.89 | 10.15 |
| O | 1 | 1.779 | 38.829 | 54.222 | 86.223 | 231 | 35.14 | 9.86 |
| O | 1 | 1.698 | 42.237 | 56.129 | 87.293 | 259 | 39.48 | 11.08 |
| O | 1 | 1.784 | 39.866 | 54.391 | 86.256 | 231 | 35.53 | 9.90 |
| O | 1 | 1.656 | 39.988 | 56.957 | 88.368 | 296 | 41.37 | 12.30 |
| O | 1 | 1.713 | 42.402 | 56.227 | 87.338 | 260 | 39.71 | 11.13 |
| O | 1 | 1.641 | 40.851 | 57.077 | 88.414 | 297 | 41.64 | 12.35 |
| O | 1 | 1.641 | 37.465 | 54.284 | 86.527 | 242 | 35.28 | 10.21 |
| O | 1 | 1.696 | 42.345 | 56.315 | 87.433 | 263 | 39.91 | 11.24 |
| O | 1 | 1.644 | 41.197 | 57.681 | 88.851 | 311 | 43.01 | 12.85 |
| O | 1 | 1.753 | 38.943 | 54.609 | 86.513 | 239 | 36.02 | 10.19 |
| O | 1 | 1.694 | 42.327 | 56.222 | 87.375 | 262 | 39.69 | 11.17 |
| O | 1 | 1.767 | 38.890 | 54.105 | 86.140 | 228 | 34.88 | 9.77 |
| O | 1 | 1.752 | 37.627 | 54.054 | 86.230 | 232 | 34.76 | 9.87 |
| O | 1 | 1.706 | 42.470 | 56.226 | 87.343 | 260 | 39.70 | 11.14 |
| O | 1 | 1.760 | 38.744 | 54.487 | 86.442 | 237 | 35.75 | 10.11 |
| O | 1 | 1.646 | 37.212 | 54.083 | 86.388 | 238 | 34.83 | 10.05 |
| O | 1 | 1.675 | 41.968 | 56.367 | 87.561 | 268 | 40.02 | 11.38 |
| O | 1 | 1.605 | 38.802 | 55.860 | 87.659 | 276 | 38.87 | 11.49 |
| O | 1 | 1.658 | 39.649 | 56.589 | 88.108 | 289 | 40.53 | 12.01 |
| O | 1 | 1.629 | 36.803 | 54.632 | 86.852 | 253 | 36.08 | 10.58 |
| O | 1 | 1.643 | 40.836 | 57.170 | 88.474 | 299 | 41.85 | 12.42 |
| O | 1 | 1.784 | 39.827 | 54.475 | 86.326 | 233 | 35.72 | 9.98 |
| O | 1 | 1.690 | 42.156 | 56.234 | 87.389 | 262 | 39.72 | 11.19 |
| O | 1 | 1.788 | 38.619 | 53.928 | 86.022 | 225 | 34.48 | 9.63 |
| O | 1 | 1.788 | 39.128 | 54.043 | 86.071 | 226 | 34.74 | 9.69 |
| O | 1 | 1.689 | 42.719 | 56.639 | 87.635 | 269 | 40.64 | 11.47 |
| O | 1 | 1.771 | 38.345 | 54.062 | 86.152 | 229 | 34.78 | 9.78 |
| O | 1 | 1.643 | 40.860 | 57.087 | 88.407 | 297 | 41.66 | 12.35 |
| O | 1 | 1.690 | 42.771 | 56.629 | 87.622 | 268 | 40.62 | 11.45 |
| O | 1 | 1.657 | 40.912 | 57.307 | 88.505 | 299 | 42.16 | 12.46 |
| K | 1 | 2.608 | 11.882 | 40.173 | 78.262 | 44 | 1.35 | 0.34 |
| V | 1 | 1.648 | 37.464 | 53.881 | 86.111 | 728 | 11.25 | 3.19 |
| V | 1 | 1.643 | 37.156 | 53.695 | 86.001 | 719 | 11.11 | 3.14 |
| V | 1 | 1.634 | 37.435 | 54.067 | 86.293 | 748 | 11.39 | 3.25 |
| V | 1 | 1.605 | 35.667 | 53.382 | 85.893 | 713 | 10.88 | 3.10 |
| V | 1 | 1.641 | 36.363 | 53.603 | 85.965 | 716 | 11.04 | 3.13 |
| V | 1 | 1.610 | 35.609 | 53.324 | 85.854 | 709 | 10.83 | 3.09 |
| V | 1 | 1.646 | 36.520 | 53.656 | 85.984 | 717 | 11.08 | 3.14 |
| V | 1 | 1.657 | 37.620 | 53.997 | 86.167 | 733 | 11.33 | 3.21 |
| V | 1 | 1.629 | 37.061 | 53.862 | 86.171 | 737 | 11.23 | 3.21 |
| V | 1 | 1.644 | 37.638 | 53.947 | 86.161 | 733 | 11.30 | 3.20 |
| V | 1 | 1.643 | 37.073 | 53.599 | 85.946 | 714 | 11.04 | 3.12 |
| V | 1 | 1.641 | 37.102 | 53.626 | 85.972 | 717 | 11.06 | 3.13 |
| Ag | 1 | 2.306 | 8.201 | 39.494 | 77.918 | 62 | 0.25 | 0.06 |
| Ag | 1 | 2.398 | 5.766 | 39.116 | 77.727 | 29 | 0.12 | 0.03 |
| Au | 1 | 1.954 | 9.516 | 40.136 | 78.264 | 225 | 0.27 | 0.07 |
| Au | 1 | 2.003 | 8.498 | 39.995 | 78.193 | 202 | 0.24 | 0.06 |
| Au | 1 | 1.977 | 9.101 | 39.962 | 78.170 | 194 | 0.23 | 0.06 |
| Au | 1 | 2.004 | 8.643 | 39.975 | 78.181 | 198 | 0.23 | 0.06 |
| Au | 1 | 2.001 | 8.569 | 39.965 | 78.176 | 197 | 0.23 | 0.06 |
| Au | 1 | 1.975 | 9.055 | 39.971 | 78.175 | 196 | 0.23 | 0.06 |
| Au | 1 | 2.004 | 8.317 | 39.939 | 78.163 | 193 | 0.23 | 0.06 |
| Au | 1 | 2.001 | 8.169 | 39.933 | 78.161 | 192 | 0.23 | 0.06 |
| Au | 1 | 1.964 | 9.216 | 40.039 | 78.212 | 208 | 0.25 | 0.06 |

## Limits

As a test, six supercells were drawn from the harmonic phonons' own distribution of displacements, with zero-point motion. This is the rms force that the harmonic constants miss in them, as a share of the whole, at the first of 100, 300 and 600 K where it passes 40%. The test's supercell is smaller than the phonons', and has harmonic constants of its own. A large share need not shift an element's mean frequency much.

| T (K) | All atoms of S420 | O | K | V | Ag | Au |
| --- | --- | --- | --- | --- | --- | --- |
| 300 | 31% | 32% | 60% | 27% | 74% | 33% |
| 600 | 47% | 48% | 71% | 40% | 89% | 55% |

The motion is harmonic, so the peaks are symmetric. These values have no error bar of their own. In S420 47% of the rms force at 600 K isn't harmonic, so its values at that temperature and above are rough. For Ag in S420 74% of the rms force isn't harmonic at 300 K, so that element's motion is rough from there. No separate long-range electric term is added to the phonons, so the splitting of longitudinal from transverse optical modes is missing at Γ and rough near it.
